# The search for the structures of K3Na7Li8Si6O3F36

The nominal charges in K3Na7Li8Si6O3F36 are K +1, Na +1, Li +1, Si +4, O -2 and F -1. A search relaxed 40912 starts, in cells of up to 63 atoms, and found 5008 distinct states, numbered from the lowest. These energies come from a learned interatomic potential, not from DFT, and are for static structures at zero pressure. They are in meV per atom above the lowest state. A structure is given by its space group, its conventional cell in Å and degrees, and one atom of each site, with its Wyckoff position and fractional coordinates. Wave vectors and meshes refer to the primitive cell that was calculated, which isn't always the one printed. An atom's neighbours are those within 1.2 times the distance of its nearest, with each distance scaled by the two atoms' covalent radii, and any within the sum of those radii.

## The course of the search

Of the states, 117 lie within 5 meV/atom of the lowest, 503 within 10, 2548 within 25, 3728 within 50 and 4399 within 100. After the first search, 3 more lineages each began from starts of their own, and then all were merged. Before the merger the first search ended at +5.9 meV/atom, and the others at +4.3, +4.0 and +8.8. No start reached the lowest state directly: it came from changing or reordering another, so a lower state may well exist. Within 50 meV/atom of it, starts reached 3716 states, 2905 of them only once and 146 twice. By the Chao1 estimate about 28694 more in that range were missed.

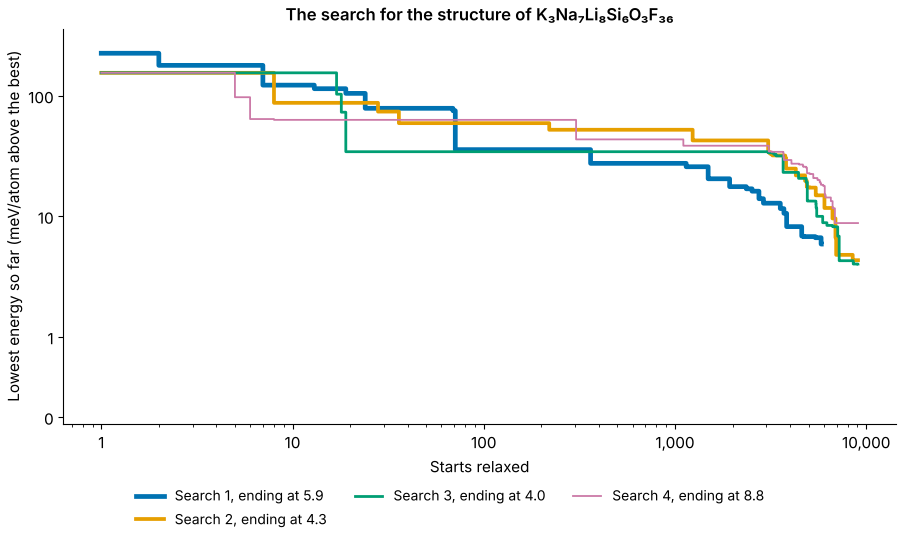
The lowest energy against the number of starts in 4 independent searches, which ended at 5.9, 4.3, 4.0 and 8.8 meV/atom above the lowest state. They were then merged, and 7,920 more starts, not shown, lowered it by 4.0 meV/atom. The energy axis is linear up to 1 meV/atom and logarithmic above.

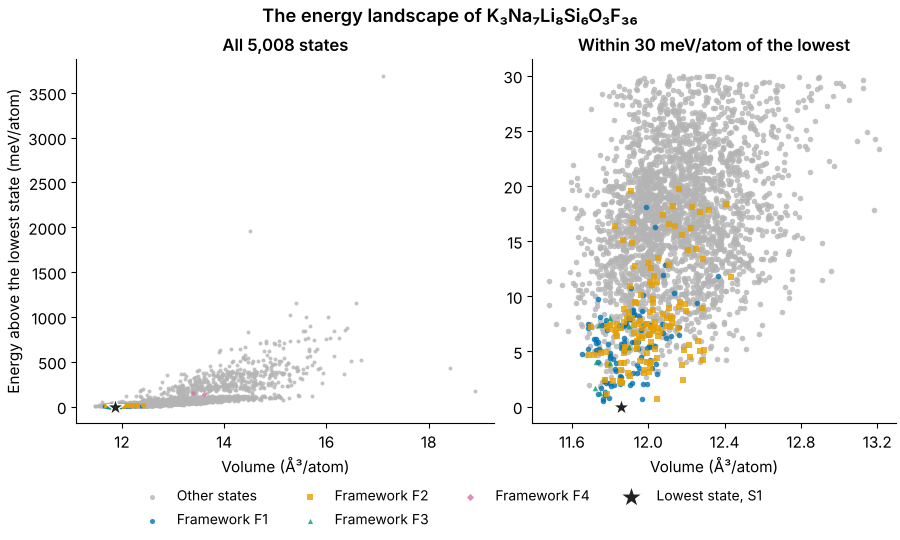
The energy and volume of the 5,008 states that the search relaxed fully, of which 2,860 lie within 30 meV/atom of the lowest. The lowest, S1, has space group P1 and 11.86 Å³/atom. Only the lower starts were followed to the end, so high states are under-counted. A framework's colour marks any state that loosely matches its geometry, in a cell of any size.

## The low-lying structures

S1, with 63 atoms in the cell that was calculated:
P1; a 7.649, b 10.490, c 10.632, α 117.2, β 90.5, γ 98.7
K 0.492 0.418 0.666
K 0.248 0.249 0.251
K 0.544 0.644 0.372
Na 0.862 0.744 0.736
Na 0.230 0.959 0.663
Na 0.576 0.235 0.914
Na 0.230 0.835 0.186
Na 0.656 0.125 0.380
Na 0.059 0.659 0.350
Na 0.996 0.322 0.705
Li 0.837 0.881 0.254
Li 0.827 0.021 0.050
Li 0.198 0.636 0.896
Li 0.994 0.131 0.921
Li 0.586 0.808 0.014
Li 0.247 0.927 0.929
Li 0.546 0.884 0.778
Li 0.859 0.358 0.152
Si 0.826 0.436 0.442
Si 0.216 0.616 0.603
Si 0.224 0.455 0.031
Si 0.841 0.979 0.590
Si 0.193 0.075 0.467
Si 0.872 0.582 0.001
O 0.032 0.069 0.570
O 0.067 0.520 0.974
O 0.014 0.555 0.519
F 0.623 0.324 0.362
F 0.650 0.892 0.620
F 0.383 0.387 0.083
F 0.965 0.710 0.952
F 0.359 0.075 0.355
F 0.420 0.689 0.697
F 0.220 0.899 0.417
F 0.785 0.469 0.834
F 0.311 0.625 0.165
F 0.769 0.136 0.691
F 0.704 0.555 0.555
F 0.271 0.725 0.525
F 0.731 0.957 0.438
F 0.357 0.133 0.600
F 0.358 0.477 0.915
F 0.313 0.488 0.480
F 0.802 0.504 0.324
F 0.774 0.461 0.054
F 0.698 0.864 0.893
F 0.713 0.962 0.174
F 0.403 0.019 0.853
F 0.075 0.037 0.015
F 0.795 0.177 0.013
F 0.344 0.812 0.996
F 0.098 0.430 0.154
F 0.940 0.980 0.738
F 0.052 0.009 0.316
F 0.689 0.662 0.035
F 0.824 0.348 0.543
F 0.148 0.766 0.742
F 0.945 0.707 0.178
F 0.141 0.280 0.907
F 0.185 0.245 0.503
F 0.180 0.525 0.701
F 0.922 0.306 0.314
F 0.893 0.812 0.493
K has 7 to 10 F at 2.55–3.14 Å (uncounted ones from 3.08); Na has 4 to 8 O/F at 2.13–2.68 Å (uncounted ones from 2.60); Li has 4 or 5 O/F at 1.78–2.11 Å; Si has 6 O/F at 1.66–1.76 Å.
Volume 11.86 Å³/atom. Energy 0.0 meV/atom.
By those neighbours, the K polyhedra share corners, edges and faces with one another and form isolated groups; the Na polyhedra share corners and edges with one another and form chains; the Li polyhedra share corners and edges with one another and form chains; the Si polyhedra share corners with one another and form isolated groups. All the bonds between cations and anions together form a three-dimensional network.

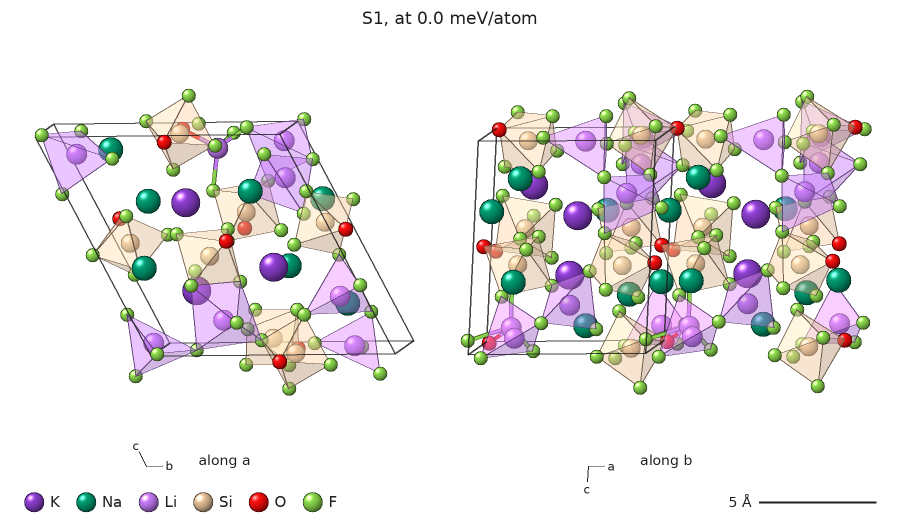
S1, at 0.0 meV/atom, seen along a (left) and along b (right), with its conventional cell outlined. Polyhedra are drawn round Li and Si where four to nine neighbours enclose it, and the bonds of K and Na are left out.

S2, with 63 atoms in the cell that was calculated:
P1; a 7.513, b 10.525, c 10.787, α 118.0, β 97.4, γ 92.9
K 0.504 0.348 0.593
K 0.722 0.751 0.760
K 0.464 0.637 0.379
Na 0.145 0.308 0.259
Na 0.653 0.354 0.058
Na 0.458 0.072 0.728
Na 0.575 0.771 0.136
Na 0.275 0.613 0.872
Na 0.955 0.641 0.328
Na 0.982 0.289 0.662
Li 0.112 0.735 0.117
Li 0.077 0.957 0.063
Li 0.802 0.091 0.333
Li 0.992 0.087 0.873
Li 0.393 0.017 0.195
Li 0.344 0.135 0.991
Li 0.720 0.076 0.068
Li 0.122 0.872 0.641
Si 0.162 0.575 0.572
Si 0.776 0.396 0.385
Si 0.769 0.964 0.534
Si 0.173 0.436 0.026
Si 0.805 0.551 0.941
Si 0.122 0.008 0.411
O 0.018 0.533 0.997
O 0.917 0.028 0.464
O 0.986 0.484 0.439
F 0.355 0.666 0.699
F 0.344 0.346 0.059
F 0.619 0.897 0.604
F 0.318 0.995 0.347
F 0.590 0.591 0.898
F 0.566 0.302 0.319
F 0.745 0.588 0.102
F 0.191 0.186 0.514
F 0.649 0.847 0.370
F 0.218 0.369 0.859
F 0.304 0.470 0.468
F 0.719 0.484 0.288
F 0.336 0.584 0.086
F 0.714 0.376 0.874
F 0.636 0.095 0.556
F 0.691 0.520 0.522
F 0.201 0.698 0.512
F 0.221 0.975 0.541
F 0.253 0.111 0.124
F 0.257 0.829 0.057
F 0.571 0.123 0.953
F 0.896 0.995 0.962
F 0.207 0.025 0.816
F 0.629 0.995 0.173
F 0.892 0.829 0.527
F 0.026 0.289 0.983
F 0.873 0.733 0.009
F 0.029 0.034 0.269
F 0.147 0.468 0.649
F 0.840 0.259 0.232
F 0.069 0.824 0.301
F 0.879 0.073 0.704
F 0.840 0.514 0.779
F 0.815 0.292 0.466
F 0.047 0.698 0.688
F 0.149 0.498 0.200
K has 8 or 10 F at 2.53–3.09 Å; Na has 5 to 7 O/F at 2.16–2.63 Å (uncounted ones from 2.72); Li has 4 O/F at 1.78–2.07 Å; Si has 6 O/F at 1.67–1.76 Å.
Volume 11.76 Å³/atom. Energy +0.5 meV/atom.
By those neighbours, the K polyhedra share edges and faces with one another and form isolated groups; the Na polyhedra share corners, edges and faces with one another and form isolated groups; the Li polyhedra share corners and edges with one another and form chains; the Si polyhedra share corners with one another and form isolated groups. All the bonds between cations and anions together form a three-dimensional network.

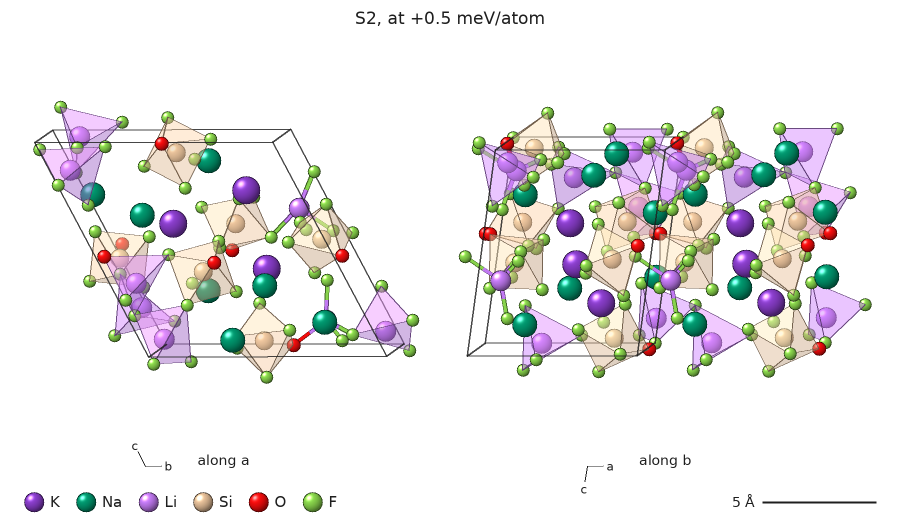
S2, at +0.5 meV/atom, seen along a (left) and along b (right), with its conventional cell outlined. Polyhedra are drawn round Li and Si where four to nine neighbours enclose it, and the bonds of K and Na are left out.

S3, with 63 atoms in the cell that was calculated:
P1; a 7.738, b 10.564, c 10.568, α 117.4, β 98.5, γ 91.6
K 0.510 0.338 0.579
K 0.467 0.632 0.373
K 0.447 0.116 0.755
Na 0.815 0.718 0.763
Na 0.135 0.269 0.258
Na 0.783 0.345 0.059
Na 0.762 0.809 0.156
Na 0.346 0.616 0.879
Na 0.951 0.657 0.346
Na 0.003 0.290 0.679
Li 0.159 0.752 0.118
Li 0.175 0.951 0.975
Li 0.801 0.105 0.365
Li 0.990 0.067 0.862
Li 0.412 0.988 0.189
Li 0.751 0.062 0.068
Li 0.456 0.228 0.124
Li 0.145 0.854 0.641
Si 0.178 0.559 0.571
Si 0.789 0.402 0.392
Si 0.779 0.963 0.538
Si 0.154 0.410 0.024
Si 0.806 0.526 0.924
Si 0.125 0.001 0.414
O 0.966 0.427 0.934
O 0.936 0.030 0.482
O 0.993 0.481 0.451
F 0.375 0.639 0.684
F 0.343 0.383 0.113
F 0.620 0.899 0.594
F 0.036 0.062 0.298
F 0.642 0.634 0.916
F 0.581 0.314 0.322
F 0.776 0.579 0.097
F 0.224 0.165 0.535
F 0.701 0.828 0.366
F 0.231 0.321 0.869
F 0.298 0.446 0.452
F 0.737 0.485 0.288
F 0.260 0.571 0.056
F 0.645 0.388 0.863
F 0.643 0.077 0.516
F 0.704 0.531 0.526
F 0.204 0.679 0.504
F 0.218 0.933 0.521
F 0.299 0.110 0.138
F 0.285 0.826 0.034
F 0.606 0.156 0.998
F 0.911 0.962 0.947
F 0.194 0.990 0.823
F 0.654 0.003 0.189
F 0.908 0.844 0.565
F 0.059 0.254 0.013
F 0.945 0.682 0.986
F 0.303 0.967 0.331
F 0.174 0.456 0.655
F 0.850 0.262 0.241
F 0.041 0.826 0.282
F 0.851 0.089 0.715
F 0.818 0.488 0.754
F 0.817 0.300 0.479
F 0.080 0.687 0.699
F 0.095 0.498 0.189
K has 7 to 9 F at 2.52–3.01 Å (uncounted ones from 3.11); Na has 5 to 8 O/F at 2.14–2.66 Å (uncounted ones from 2.66); Li has 4 O/F at 1.76–2.08 Å; Si has 6 O/F at 1.65–1.76 Å.
Volume 11.97 Å³/atom. Energy +0.7 meV/atom.
By those neighbours, the K polyhedra share corners, edges and faces with one another and form chains; the Na polyhedra share corners, edges and faces with one another and form chains; the Li polyhedra share corners and edges with one another and form chains; the Si polyhedra share corners with one another and form isolated groups. All the bonds between cations and anions together form a three-dimensional network.

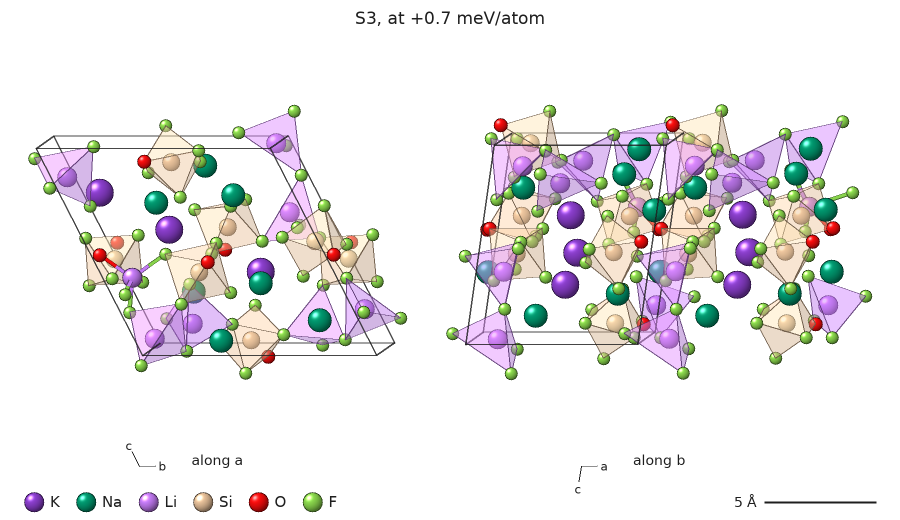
S3, at +0.7 meV/atom, seen along a (left) and along b (right), with its conventional cell outlined. Polyhedra are drawn round Li and Si where four to nine neighbours enclose it, and the bonds of K and Na are left out.

S4, with 63 atoms in the cell that was calculated:
P1; a 7.478, b 10.500, c 10.816, α 117.7, β 96.8, γ 92.9
K 0.507 0.359 0.612
K 0.728 0.749 0.766
K 0.462 0.642 0.376
Na 0.139 0.302 0.264
Na 0.653 0.351 0.064
Na 0.473 0.073 0.731
Na 0.530 0.787 0.142
Na 0.268 0.609 0.865
Na 0.953 0.635 0.318
Na 0.979 0.284 0.659
Li 0.097 0.730 0.112
Li 0.104 0.960 0.069
Li 0.815 0.084 0.334
Li 0.999 0.081 0.873
Li 0.440 0.094 0.244
Li 0.348 0.132 0.986
Li 0.731 0.071 0.068
Li 0.129 0.872 0.637
Si 0.161 0.572 0.569
Si 0.776 0.393 0.389
Si 0.780 0.962 0.533
Si 0.156 0.433 0.031
Si 0.784 0.551 0.952
Si 0.138 0.010 0.412
O 0.984 0.530 0.028
O 0.932 0.028 0.467
O 0.984 0.481 0.438
F 0.355 0.662 0.693
F 0.338 0.341 0.041
F 0.626 0.894 0.601
F 0.335 0.000 0.345
F 0.579 0.589 0.890
F 0.563 0.294 0.329
F 0.696 0.589 0.103
F 0.204 0.188 0.515
F 0.658 0.853 0.371
F 0.182 0.382 0.862
F 0.305 0.467 0.465
F 0.709 0.479 0.294
F 0.309 0.585 0.088
F 0.690 0.376 0.879
F 0.651 0.099 0.562
F 0.691 0.514 0.527
F 0.199 0.694 0.507
F 0.239 0.975 0.539
F 0.269 0.118 0.129
F 0.242 0.814 0.045
F 0.579 0.119 0.955
F 0.912 0.991 0.967
F 0.216 0.022 0.812
F 0.637 0.004 0.181
F 0.898 0.824 0.520
F 0.019 0.281 0.987
F 0.856 0.730 0.018
F 0.043 0.039 0.273
F 0.145 0.465 0.645
F 0.835 0.258 0.234
F 0.088 0.826 0.303
F 0.890 0.065 0.703
F 0.850 0.512 0.797
F 0.820 0.287 0.467
F 0.045 0.694 0.684
F 0.155 0.482 0.205
K has 7 to 10 F at 2.50–2.97 Å (uncounted ones from 3.01); Na has 5 to 7 O/F at 2.16–2.67 Å (uncounted ones from 2.72); Li has 4 O/F at 1.78–2.09 Å; Si has 6 O/F at 1.66–1.75 Å.
Volume 11.76 Å³/atom. Energy +0.7 meV/atom.
By those neighbours, the K polyhedra share corners and faces with one another and form isolated groups; the Na polyhedra share corners, edges and faces with one another and form isolated groups; the Li polyhedra share corners with one another and form chains; the Si polyhedra share corners with one another and form isolated groups. All the bonds between cations and anions together form a three-dimensional network.

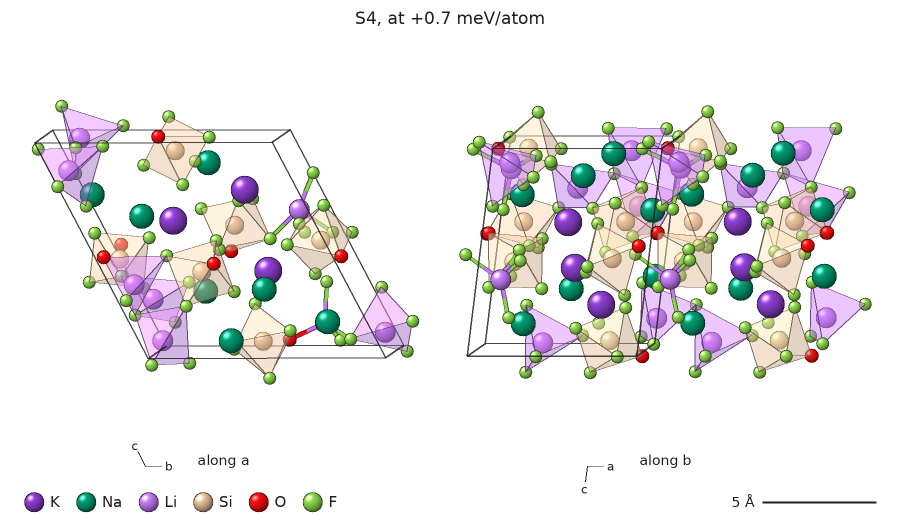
S4, at +0.7 meV/atom, seen along a (left) and along b (right), with its conventional cell outlined. Polyhedra are drawn round Li and Si where four to nine neighbours enclose it, and the bonds of K and Na are left out.

S5, with 63 atoms in the cell that was calculated:
P1; a 7.851, b 10.433, c 10.592, α 116.6, β 100.2, γ 91.1
K 0.494 0.347 0.583
K 0.444 0.636 0.375
K 0.468 0.126 0.742
Na 0.830 0.707 0.733
Na 0.126 0.243 0.247
Na 0.754 0.358 0.084
Na 0.812 0.888 0.088
Na 0.360 0.605 0.900
Na 0.926 0.672 0.354
Na 0.984 0.298 0.697
Li 0.150 0.744 0.131
Li 0.176 0.910 0.951
Li 0.782 0.110 0.386
Li 0.973 0.058 0.866
Li 0.401 0.972 0.201
Li 0.318 0.177 0.000
Li 0.555 0.154 0.160
Li 0.154 0.865 0.656
Si 0.164 0.567 0.593
Si 0.774 0.421 0.416
Si 0.778 0.963 0.548
Si 0.115 0.408 0.041
Si 0.788 0.542 0.939
Si 0.115 0.008 0.427
O 0.933 0.426 0.945
O 0.933 0.032 0.496
O 0.956 0.530 0.507
F 0.375 0.614 0.683
F 0.294 0.374 0.134
F 0.623 0.900 0.606
F 0.293 0.987 0.350
F 0.645 0.664 0.932
F 0.576 0.315 0.332
F 0.759 0.591 0.107
F 0.208 0.176 0.547
F 0.704 0.827 0.383
F 0.197 0.312 0.891
F 0.233 0.429 0.459
F 0.716 0.504 0.311
F 0.233 0.563 0.073
F 0.611 0.413 0.872
F 0.640 0.076 0.519
F 0.660 0.533 0.535
F 0.202 0.680 0.520
F 0.219 0.942 0.536
F 0.309 0.094 0.125
F 0.282 0.812 0.048
F 0.551 0.181 0.004
F 0.934 0.927 0.931
F 0.200 0.014 0.838
F 0.632 0.019 0.213
F 0.913 0.853 0.590
F 0.018 0.246 0.024
F 0.945 0.685 0.001
F 0.018 0.066 0.306
F 0.148 0.471 0.685
F 0.855 0.297 0.277
F 0.044 0.833 0.297
F 0.844 0.095 0.724
F 0.801 0.502 0.769
F 0.808 0.313 0.500
F 0.120 0.720 0.738
F 0.054 0.495 0.200
K has 7 to 9 F at 2.53–3.08 Å (uncounted ones from 3.06); Na has 5 to 8 O/F at 2.16–2.66 Å (uncounted ones from 2.63); Li has 4 or 5 O/F at 1.79–2.20 Å; Si has 6 O/F at 1.65–1.76 Å.
Volume 12.04 Å³/atom. Energy +0.7 meV/atom.
By those neighbours, the K polyhedra share corners and faces with one another and form chains; the Na polyhedra share corners, edges and faces with one another and form a three-dimensional network; the Li polyhedra share corners and edges with one another and form isolated groups; the Si polyhedra share corners with one another and form isolated groups. All the bonds between cations and anions together form a three-dimensional network.

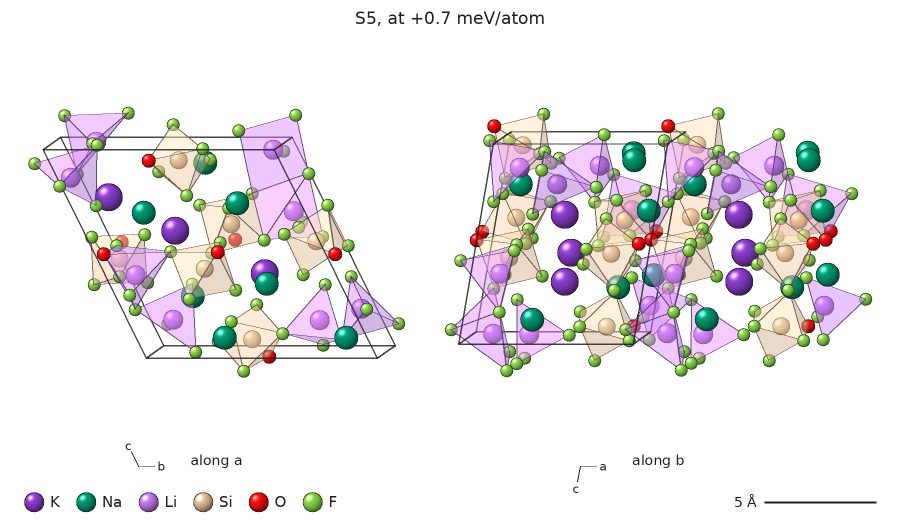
S5, at +0.7 meV/atom, seen along a (left) and along b (right), with its conventional cell outlined. Polyhedra are drawn round Li and Si, and the bonds of K and Na are left out.

S6, with 63 atoms in the cell that was calculated:
P1; a 7.571, b 10.596, c 10.752, α 118.4, β 97.3, γ 94.5
K 0.519 0.325 0.574
K 0.702 0.735 0.758
K 0.484 0.633 0.384
Na 0.119 0.884 0.936
Na 0.157 0.289 0.270
Na 0.476 0.068 0.732
Na 0.575 0.780 0.143
Na 0.311 0.588 0.872
Na 0.975 0.634 0.312
Na 0.982 0.284 0.664
Li 0.130 0.739 0.115
Li 0.819 0.093 0.327
Li 0.997 0.087 0.874
Li 0.623 0.347 0.068
Li 0.399 0.015 0.192
Li 0.354 0.145 0.996
Li 0.731 0.078 0.062
Li 0.115 0.879 0.632
Si 0.159 0.584 0.581
Si 0.784 0.392 0.377
Si 0.781 0.963 0.532
Si 0.184 0.436 0.039
Si 0.816 0.549 0.961
Si 0.133 0.022 0.418
O 0.024 0.533 0.028
O 0.922 0.027 0.459
O 0.990 0.489 0.439
F 0.343 0.682 0.721
F 0.363 0.347 0.056
F 0.640 0.898 0.612
F 0.337 0.026 0.366
F 0.610 0.589 0.906
F 0.573 0.295 0.310
F 0.770 0.635 0.130
F 0.199 0.201 0.538
F 0.634 0.861 0.377
F 0.214 0.378 0.867
F 0.308 0.479 0.489
F 0.729 0.467 0.268
F 0.347 0.585 0.099
F 0.705 0.392 0.937
F 0.666 0.106 0.581
F 0.696 0.517 0.511
F 0.213 0.704 0.521
F 0.226 0.983 0.546
F 0.264 0.101 0.115
F 0.303 0.811 0.055
F 0.583 0.149 0.968
F 0.876 0.984 0.936
F 0.215 0.011 0.821
F 0.639 0.998 0.170
F 0.888 0.817 0.502
F 0.044 0.282 0.988
F 0.910 0.713 0.981
F 0.052 0.063 0.288
F 0.126 0.483 0.661
F 0.853 0.254 0.233
F 0.091 0.840 0.299
F 0.918 0.059 0.697
F 0.834 0.464 0.788
F 0.819 0.294 0.466
F 0.036 0.708 0.689
F 0.177 0.484 0.213
K has 7 or 8 F at 2.52–2.96 Å; Na has 5 to 8 O/F at 2.18–2.81 Å (uncounted ones from 2.69); Li has 4 O/F at 1.74–1.97 Å; Si has 6 O/F at 1.67–1.76 Å.
Volume 11.79 Å³/atom. Energy +0.8 meV/atom.
By those neighbours, the K polyhedra share corners and edges with one another and form isolated groups; the Na polyhedra share corners, edges and faces with one another and form chains; the Li polyhedra share corners and edges with one another and form chains; the Si polyhedra share corners with one another and form isolated groups. All the bonds between cations and anions together form a three-dimensional network.

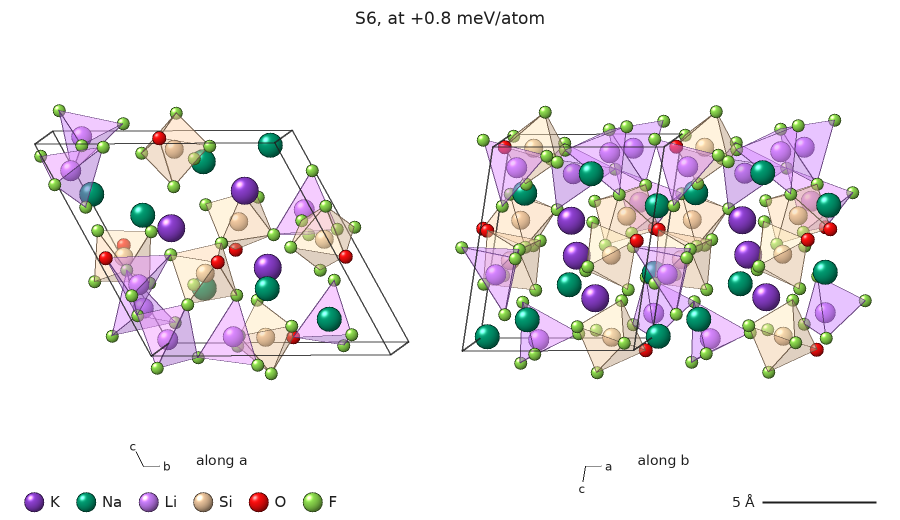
S6, at +0.8 meV/atom, seen along a (left) and along b (right), with its conventional cell outlined. Polyhedra are drawn round Li and Si, and the bonds of K and Na are left out.

S7, with 63 atoms in the cell that was calculated:
P1; a 7.586, b 10.618, c 10.732, α 118.6, β 96.5, γ 96.1
K 0.517 0.326 0.574
K 0.695 0.736 0.753
K 0.481 0.618 0.368
Na 0.123 0.882 0.931
Na 0.157 0.286 0.272
Na 0.472 0.067 0.735
Na 0.553 0.778 0.147
Na 0.298 0.584 0.872
Na 0.971 0.643 0.314
Na 0.964 0.285 0.659
Li 0.110 0.744 0.114
Li 0.812 0.087 0.329
Li 0.008 0.092 0.881
Li 0.747 0.317 0.058
Li 0.395 0.017 0.193
Li 0.730 0.064 0.060
Li 0.369 0.154 0.005
Li 0.109 0.881 0.634
Si 0.155 0.587 0.581
Si 0.782 0.390 0.372
Si 0.776 0.962 0.537
Si 0.153 0.434 0.037
Si 0.798 0.553 0.964
Si 0.129 0.030 0.424
O 0.003 0.540 0.036
O 0.917 0.029 0.464
O 0.990 0.487 0.437
F 0.334 0.688 0.725
F 0.305 0.330 0.043
F 0.632 0.895 0.614
F 0.334 0.038 0.372
F 0.596 0.590 0.904
F 0.570 0.292 0.303
F 0.755 0.647 0.133
F 0.195 0.208 0.547
F 0.625 0.864 0.382
F 0.169 0.373 0.863
F 0.306 0.484 0.494
F 0.737 0.464 0.262
F 0.329 0.575 0.092
F 0.683 0.399 0.944
F 0.668 0.108 0.592
F 0.694 0.514 0.505
F 0.214 0.707 0.521
F 0.220 0.988 0.549
F 0.264 0.100 0.114
F 0.292 0.810 0.056
F 0.594 0.143 0.968
F 0.882 0.982 0.938
F 0.220 0.015 0.824
F 0.634 0.995 0.172
F 0.877 0.814 0.501
F 0.985 0.288 0.991
F 0.899 0.714 0.978
F 0.050 0.072 0.296
F 0.114 0.487 0.662
F 0.851 0.252 0.224
F 0.086 0.848 0.301
F 0.916 0.053 0.700
F 0.819 0.463 0.790
F 0.810 0.289 0.458
F 0.029 0.710 0.685
F 0.153 0.484 0.213
K has 7 or 8 F at 2.53–2.85 Å; Na has 5 to 8 O/F at 2.15–2.69 Å (uncounted ones from 2.70); Li has 4 or 5 O/F at 1.76–2.17 Å; Si has 6 O/F at 1.66–1.75 Å.
Volume 11.77 Å³/atom. Energy +1.1 meV/atom.
By those neighbours, the K polyhedra share corners and edges with one another and form isolated groups; the Na polyhedra share corners, edges and faces with one another and form sheets; the Li polyhedra share corners with one another and form chains; the Si polyhedra share corners with one another and form isolated groups. All the bonds between cations and anions together form a three-dimensional network.

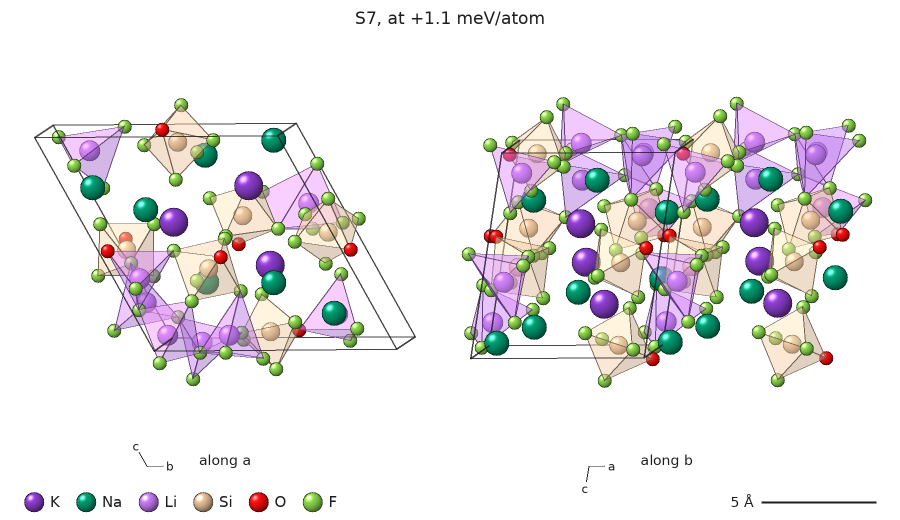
S7, at +1.1 meV/atom, seen along a (left) and along b (right), with its conventional cell outlined. Polyhedra are drawn round Li and Si, and the bonds of K and Na are left out.

S8, with 63 atoms in the cell that was calculated:
P1; a 7.663, b 10.373, c 10.818, α 61.6, β 79.7, γ 88.8
K 0.511 0.242 0.410
K 0.451 0.740 0.635
K 0.467 0.628 0.239
Na 0.820 0.981 0.294
Na 0.792 0.723 0.935
Na 0.760 0.046 0.937
Na 0.590 0.395 0.852
Na 0.291 0.260 0.134
Na 0.951 0.685 0.655
Na 0.988 0.394 0.313
Li 0.105 0.349 0.898
Li 0.171 0.011 0.043
Li 0.780 0.284 0.627
Li 0.014 0.774 0.141
Li 0.124 0.052 0.719
Li 0.381 0.194 0.803
Li 0.435 0.888 0.889
Li 0.169 0.788 0.353
Si 0.166 0.016 0.431
Si 0.778 0.987 0.613
Si 0.785 0.587 0.456
Si 0.177 0.578 0.970
Si 0.807 0.377 0.067
Si 0.129 0.420 0.576
O 0.026 0.433 0.032
O 0.939 0.463 0.510
O 0.961 0.961 0.524
F 0.378 0.063 0.337
F 0.343 0.714 0.907
F 0.631 0.710 0.400
F 0.310 0.358 0.653
F 0.587 0.319 0.092
F 0.584 0.008 0.704
F 0.773 0.520 0.908
F 0.223 0.380 0.446
F 0.706 0.561 0.625
F 0.254 0.497 0.126
F 0.244 0.023 0.568
F 0.727 0.802 0.717
F 0.325 0.492 0.898
F 0.735 0.478 0.150
F 0.642 0.452 0.478
F 0.657 0.989 0.495
F 0.215 0.837 0.492
F 0.232 0.591 0.477
F 0.255 0.018 0.858
F 0.262 0.205 0.964
F 0.601 0.844 0.001
F 0.930 0.954 0.093
F 0.224 0.817 0.173
F 0.620 0.223 0.792
F 0.924 0.731 0.426
F 0.042 0.676 0.031
F 0.857 0.273 0.983
F 0.035 0.241 0.683
F 0.138 0.197 0.354
F 0.882 0.981 0.746
F 0.054 0.459 0.712
F 0.857 0.625 0.283
F 0.818 0.233 0.226
F 0.807 0.175 0.526
F 0.114 0.011 0.284
F 0.111 0.673 0.811
K has 8 or 11 F at 2.48–3.11 Å (uncounted ones from 3.10); Na has 4 to 8 O/F at 2.15–2.80 Å (uncounted ones from 2.64); Li has 4 or 5 O/F at 1.79–2.14 Å; Si has 6 O/F at 1.65–1.75 Å.
Volume 11.78 Å³/atom. Energy +1.1 meV/atom.
By those neighbours, the K polyhedra share corners and faces with one another and form chains; the Na polyhedra share corners and edges with one another and form a three-dimensional network; the Li polyhedra share corners and edges with one another and form chains; the Si polyhedra share corners with one another and form isolated groups. All the bonds between cations and anions together form a three-dimensional network.

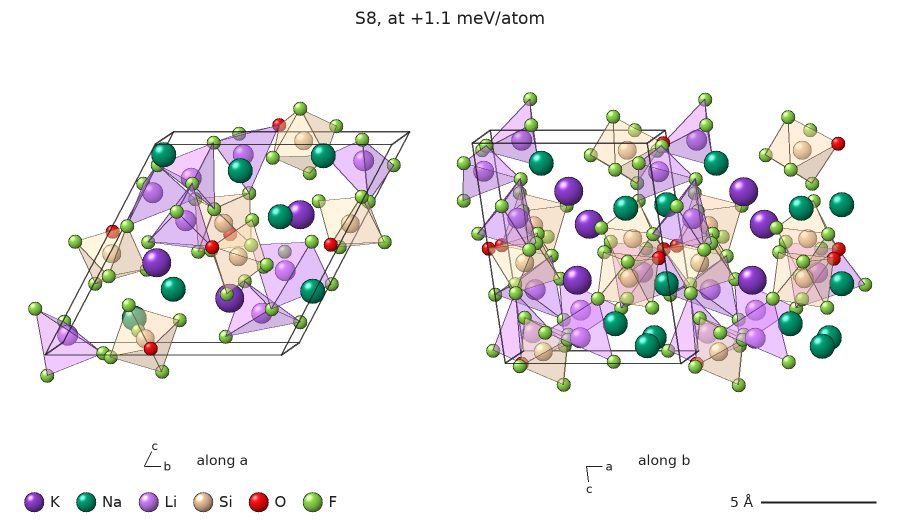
S8, at +1.1 meV/atom, seen along a (left) and along b (right), with its conventional cell outlined. Polyhedra are drawn round Li and Si, and the bonds of K and Na are left out.

S9, with 63 atoms in the cell that was calculated:
P1; a 7.521, b 10.512, c 10.779, α 118.0, β 97.9, γ 92.4
K 0.517 0.349 0.595
K 0.723 0.750 0.764
K 0.471 0.641 0.384
Na 0.150 0.297 0.265
Na 0.672 0.352 0.065
Na 0.469 0.075 0.727
Na 0.588 0.770 0.137
Na 0.288 0.601 0.874
Na 0.968 0.645 0.329
Na 0.988 0.290 0.666
Li 0.103 0.753 0.112
Li 0.141 0.940 0.977
Li 0.811 0.091 0.338
Li 0.993 0.095 0.880
Li 0.394 0.013 0.198
Li 0.364 0.147 0.999
Li 0.737 0.071 0.069
Li 0.127 0.870 0.647
Si 0.169 0.574 0.577
Si 0.783 0.400 0.388
Si 0.779 0.966 0.538
Si 0.186 0.441 0.033
Si 0.812 0.546 0.944
Si 0.132 0.013 0.421
O 0.030 0.539 0.005
O 0.927 0.033 0.474
O 0.993 0.485 0.443
F 0.362 0.663 0.706
F 0.358 0.348 0.062
F 0.628 0.898 0.607
F 0.328 0.995 0.355
F 0.594 0.576 0.895
F 0.573 0.309 0.320
F 0.753 0.584 0.104
F 0.215 0.186 0.540
F 0.659 0.851 0.374
F 0.225 0.370 0.864
F 0.311 0.469 0.473
F 0.728 0.493 0.295
F 0.350 0.585 0.091
F 0.733 0.370 0.878
F 0.646 0.098 0.563
F 0.700 0.523 0.527
F 0.209 0.698 0.519
F 0.227 0.964 0.543
F 0.271 0.110 0.122
F 0.268 0.825 0.045
F 0.584 0.121 0.951
F 0.911 0.990 0.959
F 0.207 0.011 0.834
F 0.636 0.996 0.177
F 0.900 0.829 0.530
F 0.039 0.294 0.990
F 0.865 0.729 0.007
F 0.048 0.062 0.296
F 0.152 0.466 0.652
F 0.844 0.264 0.231
F 0.070 0.832 0.300
F 0.890 0.073 0.710
F 0.848 0.508 0.781
F 0.820 0.292 0.466
F 0.054 0.698 0.694
F 0.164 0.500 0.206
K has 8 or 9 F at 2.53–3.08 Å (uncounted ones from 3.16); Na has 5 to 7 O/F at 2.17–2.64 Å (uncounted ones from 2.67); Li has 4 or 5 O/F at 1.76–2.16 Å; Si has 6 O/F at 1.67–1.76 Å.
Volume 11.74 Å³/atom. Energy +1.2 meV/atom.
By those neighbours, the K polyhedra share edges and faces with one another and form isolated groups; the Na polyhedra share corners and edges with one another and form isolated groups; the Li polyhedra share corners and edges with one another and form chains; the Si polyhedra share corners with one another and form isolated groups. All the bonds between cations and anions together form a three-dimensional network.

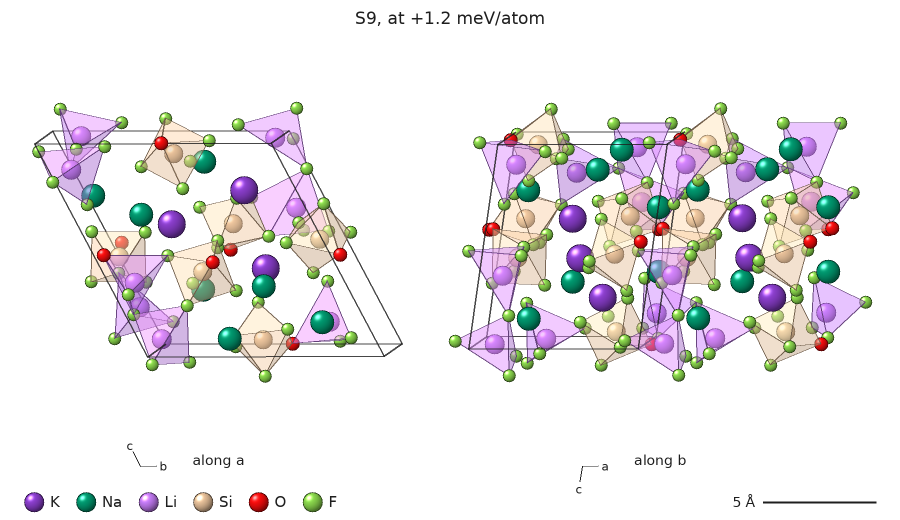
S9, at +1.2 meV/atom, seen along a (left) and along b (right), with its conventional cell outlined. Polyhedra are drawn round Li and Si, and the bonds of K and Na are left out.

S10, with 63 atoms in the cell that was calculated:
P1; a 7.490, b 10.448, c 10.761, α 116.3, β 96.4, γ 95.4
K 0.483 0.372 0.625
K 0.736 0.749 0.752
K 0.961 0.284 0.688
Na 0.465 0.632 0.376
Na 0.138 0.286 0.274
Na 0.664 0.360 0.065
Na 0.471 0.037 0.719
Na 0.565 0.769 0.127
Na 0.212 0.647 0.853
Na 0.960 0.623 0.306
Li 0.160 0.741 0.142
Li 0.073 0.951 0.072
Li 0.799 0.078 0.335
Li 0.005 0.081 0.872
Li 0.407 0.034 0.201
Li 0.348 0.137 0.985
Li 0.725 0.078 0.066
Li 0.113 0.868 0.630
Si 0.171 0.576 0.554
Si 0.774 0.392 0.385
Si 0.764 0.935 0.521
Si 0.189 0.446 0.035
Si 0.829 0.575 0.963
Si 0.125 0.010 0.414
O 0.029 0.549 0.032
O 0.916 0.014 0.462
O 0.987 0.485 0.429
F 0.366 0.669 0.682
F 0.359 0.349 0.043
F 0.606 0.854 0.581
F 0.324 0.007 0.351
F 0.628 0.614 0.904
F 0.564 0.292 0.330
F 0.740 0.596 0.109
F 0.188 0.189 0.511
F 0.636 0.833 0.360
F 0.256 0.442 0.889
F 0.313 0.476 0.453
F 0.695 0.493 0.306
F 0.343 0.604 0.140
F 0.732 0.398 0.880
F 0.642 0.072 0.562
F 0.708 0.501 0.535
F 0.214 0.698 0.491
F 0.225 0.982 0.546
F 0.253 0.111 0.118
F 0.277 0.834 0.062
F 0.578 0.125 0.950
F 0.901 0.994 0.966
F 0.214 0.015 0.811
F 0.637 0.998 0.174
F 0.882 0.798 0.502
F 0.048 0.285 0.939
F 0.907 0.757 0.040
F 0.032 0.039 0.273
F 0.153 0.470 0.634
F 0.825 0.274 0.221
F 0.081 0.828 0.308
F 0.877 0.023 0.693
F 0.901 0.557 0.814
F 0.833 0.276 0.448
F 0.060 0.699 0.672
F 0.141 0.449 0.185
K has 7 or 10 O/F at 2.56–3.05 Å (uncounted ones from 3.11); Na has 5 to 7 O/F at 2.19–2.63 Å; Li has 4 or 5 O/F at 1.78–2.15 Å (uncounted ones from 2.14); Si has 6 O/F at 1.67–1.76 Å.
Volume 11.75 Å³/atom. Energy +1.2 meV/atom.
By those neighbours, the K polyhedra share corners and edges with one another and form chains; the Na polyhedra share corners and edges with one another and form sheets; the Li polyhedra share corners and edges with one another and form chains; the Si polyhedra share corners with one another and form isolated groups. All the bonds between cations and anions together form a three-dimensional network.

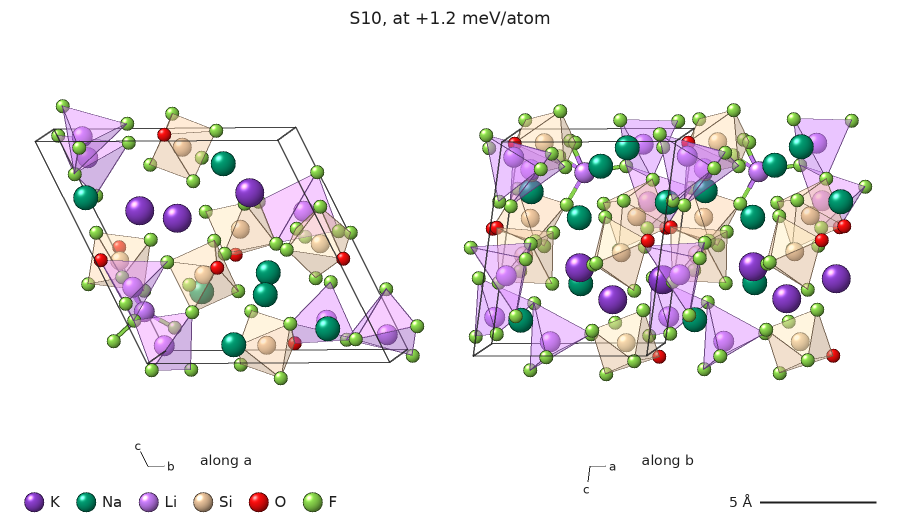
S10, at +1.2 meV/atom, seen along a (left) and along b (right), with its conventional cell outlined. Polyhedra are drawn round Li and Si where four to nine neighbours enclose it, and the bonds of K and Na are left out.

S11, with 63 atoms in the cell that was calculated:
P1; a 7.502, b 10.589, c 10.746, α 118.0, β 96.4, γ 94.0
K 0.503 0.366 0.604
K 0.731 0.744 0.764
K 0.477 0.639 0.374
Na 0.751 0.087 0.341
Na 0.145 0.306 0.265
Na 0.502 0.094 0.742
Na 0.567 0.767 0.132
Na 0.256 0.621 0.867
Na 0.954 0.633 0.324
Na 0.995 0.287 0.661
Li 0.094 0.737 0.120
Li 0.057 0.964 0.067
Li 0.005 0.087 0.877
Li 0.622 0.367 0.063
Li 0.368 0.001 0.164
Li 0.345 0.156 0.994
Li 0.714 0.087 0.067
Li 0.151 0.889 0.634
Si 0.167 0.576 0.570
Si 0.781 0.393 0.389
Si 0.787 0.965 0.540
Si 0.168 0.447 0.037
Si 0.785 0.540 0.954
Si 0.139 0.008 0.410
O 0.990 0.533 0.030
O 0.950 0.036 0.486
O 0.988 0.488 0.438
F 0.363 0.665 0.697
F 0.361 0.370 0.054
F 0.621 0.895 0.597
F 0.328 0.986 0.330
F 0.575 0.570 0.893
F 0.574 0.290 0.332
F 0.700 0.576 0.109
F 0.210 0.186 0.496
F 0.680 0.852 0.368
F 0.196 0.395 0.868
F 0.309 0.476 0.462
F 0.721 0.451 0.266
F 0.311 0.606 0.094
F 0.696 0.365 0.890
F 0.656 0.095 0.552
F 0.688 0.528 0.511
F 0.207 0.703 0.515
F 0.258 0.987 0.542
F 0.241 0.114 0.114
F 0.213 0.827 0.041
F 0.582 0.168 0.979
F 0.884 0.996 0.958
F 0.225 0.037 0.814
F 0.594 0.972 0.128
F 0.905 0.832 0.537
F 0.046 0.287 0.991
F 0.844 0.722 0.022
F 0.029 0.018 0.265
F 0.156 0.463 0.641
F 0.851 0.244 0.253
F 0.082 0.824 0.313
F 0.874 0.074 0.715
F 0.844 0.503 0.797
F 0.820 0.320 0.499
F 0.053 0.689 0.692
F 0.165 0.495 0.211
K has 8 or 9 F at 2.56–3.02 Å; Na has 5 to 7 O/F at 2.16–2.62 Å (uncounted ones from 2.64); Li has 4 or 5 O/F at 1.79–2.05 Å; Si has 6 O/F at 1.67–1.75 Å.
Volume 11.78 Å³/atom. Energy +1.3 meV/atom.
By those neighbours, the K polyhedra share edges and faces with one another and form isolated groups; the Na polyhedra share corners and edges with one another and form sheets; the Li polyhedra share corners and edges with one another and form chains; the Si polyhedra share corners with one another and form isolated groups. All the bonds between cations and anions together form a three-dimensional network.

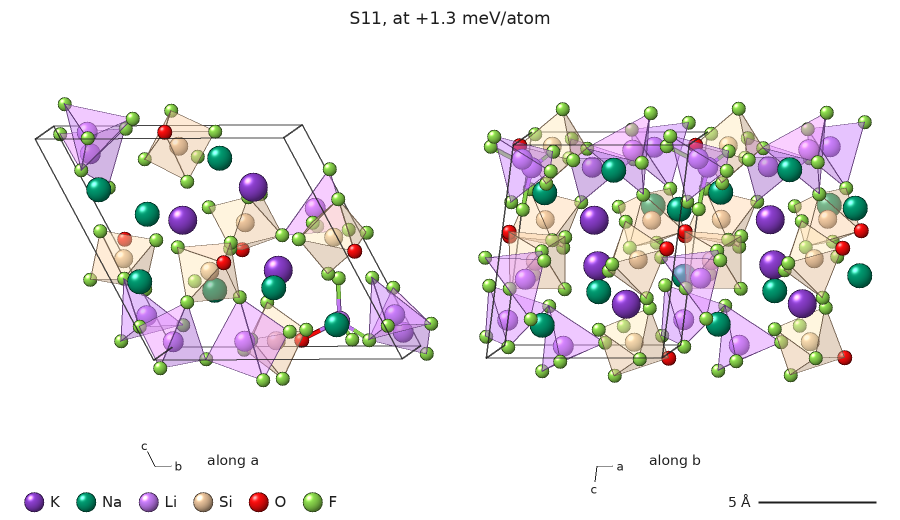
S11, at +1.3 meV/atom, seen along a (left) and along b (right), with its conventional cell outlined. Polyhedra are drawn round Li and Si where four to nine neighbours enclose it, and the bonds of K and Na are left out.

S15, with 63 atoms in the cell that was calculated:
P1; a 7.471, b 10.459, c 10.895, α 118.0, β 96.8, γ 93.4
K 0.502 0.347 0.582
K 0.738 0.756 0.769
K 0.455 0.135 0.744
Na 0.499 0.652 0.431
Na 0.147 0.316 0.248
Na 0.657 0.361 0.075
Na 0.571 0.767 0.146
Na 0.280 0.619 0.865
Na 0.964 0.648 0.332
Na 0.983 0.288 0.660
Li 0.114 0.728 0.107
Li 0.078 0.962 0.070
Li 0.799 0.089 0.341
Li 0.979 0.088 0.870
Li 0.395 0.017 0.194
Li 0.338 0.127 0.989
Li 0.723 0.080 0.078
Li 0.137 0.872 0.642
Si 0.175 0.574 0.566
Si 0.781 0.404 0.389
Si 0.768 0.957 0.532
Si 0.174 0.433 0.020
Si 0.803 0.546 0.938
Si 0.122 0.002 0.407
O 0.018 0.526 0.986
O 0.916 0.017 0.459
O 0.992 0.492 0.439
F 0.374 0.658 0.688
F 0.343 0.342 0.052
F 0.617 0.895 0.606
F 0.319 0.994 0.343
F 0.591 0.590 0.899
F 0.572 0.308 0.327
F 0.750 0.589 0.101
F 0.195 0.180 0.520
F 0.654 0.823 0.373
F 0.214 0.354 0.851
F 0.311 0.467 0.456
F 0.712 0.503 0.305
F 0.337 0.577 0.067
F 0.707 0.373 0.879
F 0.632 0.081 0.535
F 0.700 0.526 0.531
F 0.223 0.698 0.508
F 0.218 0.958 0.526
F 0.256 0.115 0.129
F 0.259 0.830 0.055
F 0.572 0.127 0.971
F 0.898 0.001 0.970
F 0.193 0.024 0.818
F 0.633 0.994 0.181
F 0.899 0.831 0.540
F 0.024 0.289 0.988
F 0.877 0.728 0.999
F 0.031 0.043 0.276
F 0.156 0.465 0.640
F 0.839 0.275 0.231
F 0.066 0.820 0.287
F 0.869 0.080 0.701
F 0.833 0.502 0.773
F 0.825 0.294 0.463
F 0.068 0.700 0.686
F 0.155 0.505 0.194
K has 7 or 8 F at 2.55–2.95 Å; Na has 5 to 7 O/F at 2.16–2.67 Å (uncounted ones from 2.71); Li has 4 or 5 O/F at 1.77–2.12 Å; Si has 6 O/F at 1.67–1.74 Å.
Volume 11.75 Å³/atom. Energy +1.9 meV/atom.
By those neighbours, the K polyhedra share corners and edges with one another and form chains; the Na polyhedra share corners, edges and faces with one another and form chains; the Li polyhedra share corners and edges with one another and form chains; the Si polyhedra share corners with one another and form isolated groups. All the bonds between cations and anions together form a three-dimensional network.

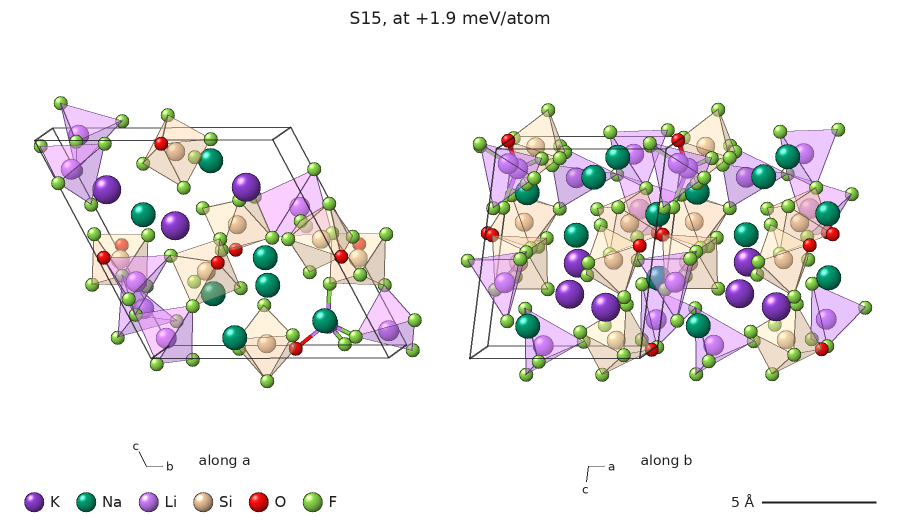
S15, at +1.9 meV/atom, seen along a (left) and along b (right), with its conventional cell outlined. Polyhedra are drawn round Li and Si where four to nine neighbours enclose it, and the bonds of K and Na are left out.

S18, with 63 atoms in the cell that was calculated:
P1; a 7.478, b 10.430, c 10.888, α 118.0, β 97.9, γ 92.9
K 0.505 0.348 0.585
K 0.719 0.755 0.767
K 0.446 0.131 0.742
Na 0.474 0.644 0.410
Na 0.137 0.299 0.257
Na 0.669 0.355 0.079
Na 0.582 0.766 0.142
Na 0.278 0.599 0.867
Na 0.966 0.651 0.332
Na 0.976 0.284 0.661
Li 0.091 0.750 0.103
Li 0.129 0.943 0.975
Li 0.792 0.093 0.346
Li 0.971 0.098 0.878
Li 0.381 0.009 0.192
Li 0.353 0.146 0.001
Li 0.730 0.071 0.078
Li 0.127 0.869 0.648
Si 0.167 0.573 0.572
Si 0.772 0.408 0.391
Si 0.763 0.958 0.535
Si 0.182 0.442 0.034
Si 0.802 0.537 0.940
Si 0.116 0.008 0.414
O 0.020 0.537 0.006
O 0.912 0.025 0.470
O 0.984 0.494 0.443
F 0.365 0.654 0.699
F 0.355 0.347 0.056
F 0.610 0.893 0.603
F 0.309 0.993 0.345
F 0.582 0.560 0.885
F 0.561 0.314 0.325
F 0.741 0.579 0.099
F 0.208 0.179 0.542
F 0.649 0.829 0.372
F 0.204 0.360 0.860
F 0.302 0.465 0.463
F 0.707 0.508 0.307
F 0.345 0.582 0.075
F 0.725 0.359 0.881
F 0.628 0.085 0.541
F 0.692 0.530 0.532
F 0.220 0.699 0.519
F 0.208 0.945 0.522
F 0.259 0.111 0.123
F 0.253 0.823 0.036
F 0.577 0.122 0.968
F 0.900 0.994 0.962
F 0.187 0.014 0.835
F 0.626 0.995 0.183
F 0.893 0.830 0.540
F 0.034 0.297 0.005
F 0.851 0.721 0.997
F 0.032 0.073 0.303
F 0.144 0.460 0.641
F 0.829 0.277 0.233
F 0.043 0.831 0.284
F 0.866 0.078 0.706
F 0.841 0.494 0.778
F 0.814 0.297 0.465
F 0.060 0.701 0.693
F 0.180 0.513 0.210
K has 7 to 9 F at 2.50–3.03 Å (uncounted ones from 3.07); Na has 5 to 7 O/F at 2.16–2.65 Å (uncounted ones from 2.66); Li has 4 or 5 O/F at 1.75–2.09 Å; Si has 6 O/F at 1.67–1.76 Å.
Volume 11.69 Å³/atom. Energy +2.0 meV/atom.
By those neighbours, the K polyhedra share corners and edges with one another and form chains; the Na polyhedra share corners and edges with one another and form chains; the Li polyhedra share corners and edges with one another and form chains; the Si polyhedra share corners with one another and form isolated groups. All the bonds between cations and anions together form a three-dimensional network.

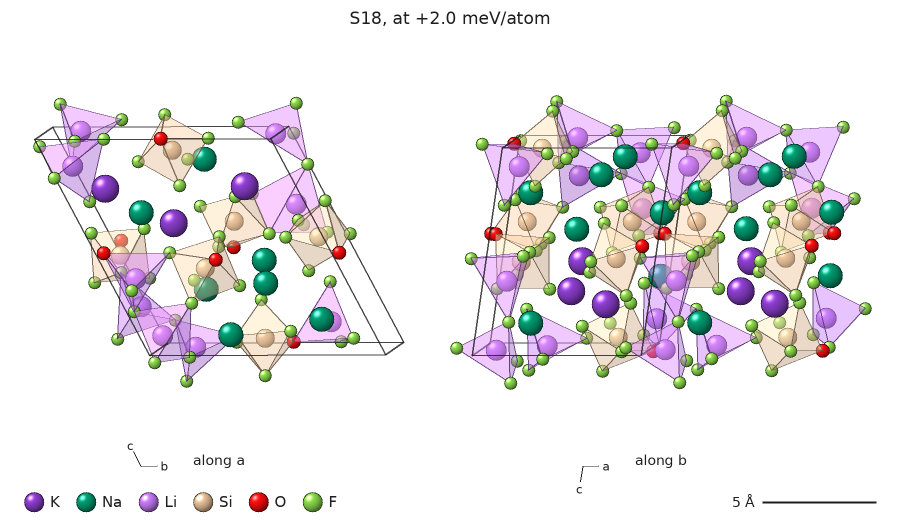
S18, at +2.0 meV/atom, seen along a (left) and along b (right), with its conventional cell outlined. Polyhedra are drawn round Li and Si, and the bonds of K and Na are left out.

S35, with 63 atoms in the cell that was calculated:
P1; a 7.507, b 10.393, c 10.964, α 118.2, β 98.0, γ 92.1
K 0.711 0.736 0.761
K 0.461 0.649 0.383
K 0.458 0.139 0.740
Na 0.490 0.294 0.505
Na 0.140 0.292 0.256
Na 0.671 0.349 0.077
Na 0.582 0.761 0.135
Na 0.288 0.585 0.866
Na 0.964 0.648 0.331
Na 0.973 0.284 0.662
Li 0.099 0.742 0.100
Li 0.132 0.930 0.965
Li 0.811 0.081 0.334
Li 0.975 0.086 0.869
Li 0.388 0.998 0.180
Li 0.354 0.137 0.995
Li 0.734 0.061 0.068
Li 0.134 0.863 0.646
Si 0.160 0.563 0.575
Si 0.773 0.396 0.385
Si 0.784 0.968 0.533
Si 0.180 0.433 0.032
Si 0.805 0.537 0.943
Si 0.140 0.008 0.413
O 0.024 0.529 0.998
O 0.941 0.033 0.473
O 0.984 0.478 0.442
F 0.352 0.650 0.702
F 0.354 0.343 0.063
F 0.626 0.906 0.597
F 0.331 0.988 0.340
F 0.586 0.570 0.904
F 0.561 0.304 0.312
F 0.756 0.581 0.107
F 0.238 0.180 0.536
F 0.676 0.846 0.368
F 0.223 0.358 0.864
F 0.300 0.449 0.473
F 0.721 0.497 0.302
F 0.342 0.580 0.088
F 0.726 0.361 0.888
F 0.653 0.101 0.541
F 0.685 0.513 0.523
F 0.208 0.685 0.516
F 0.232 0.943 0.520
F 0.259 0.101 0.115
F 0.263 0.814 0.032
F 0.579 0.116 0.963
F 0.901 0.980 0.950
F 0.193 0.006 0.830
F 0.635 0.989 0.176
F 0.906 0.834 0.535
F 0.036 0.284 0.992
F 0.859 0.721 0.001
F 0.055 0.071 0.301
F 0.133 0.457 0.650
F 0.834 0.263 0.229
F 0.066 0.829 0.286
F 0.883 0.085 0.704
F 0.830 0.493 0.780
F 0.803 0.281 0.456
F 0.046 0.693 0.689
F 0.156 0.497 0.203
K has 6 or 8 F at 2.49–2.97 Å (uncounted ones from 3.03); Na has 5 to 7 O/F at 2.16–2.64 Å (uncounted ones from 2.64); Li has 4 or 5 O/F at 1.76–2.14 Å; Si has 6 O/F at 1.66–1.76 Å.
Volume 11.77 Å³/atom. Energy +2.5 meV/atom.
By those neighbours, the K polyhedra share corners with one another and form isolated groups; the Na polyhedra share corners and edges with one another and form sheets; the Li polyhedra share corners and edges with one another and form chains; the Si polyhedra share corners with one another and form isolated groups. All the bonds between cations and anions together form a three-dimensional network.

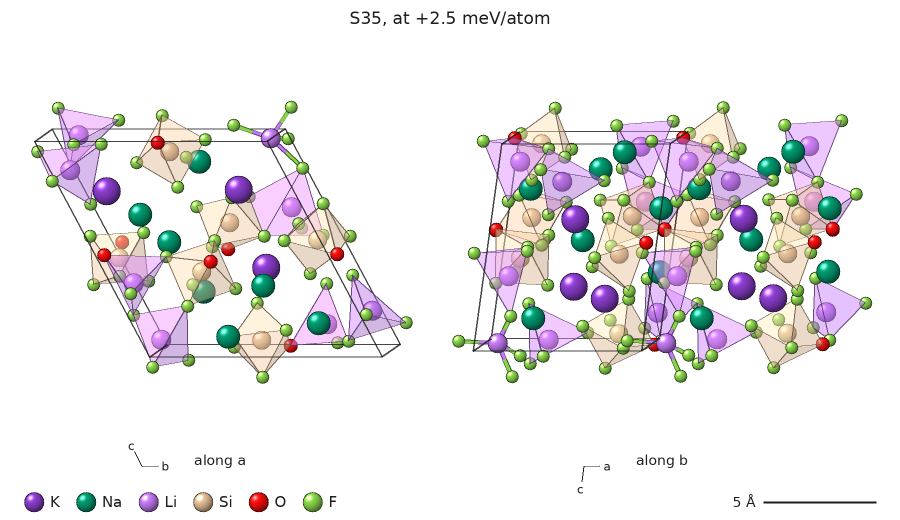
S35, at +2.5 meV/atom, seen along a (left) and along b (right), with its conventional cell outlined. Polyhedra are drawn round Li and Si where four to nine neighbours enclose it, and the bonds of K and Na are left out.

S53, with 63 atoms in the cell that was calculated:
P1; a 7.498, b 10.462, c 10.909, α 118.0, β 97.3, γ 92.6
K 0.720 0.746 0.760
K 0.455 0.653 0.382
K 0.461 0.148 0.742
Na 0.477 0.317 0.516
Na 0.139 0.310 0.251
Na 0.662 0.358 0.076
Na 0.575 0.769 0.140
Na 0.281 0.604 0.868
Na 0.951 0.651 0.338
Na 0.976 0.290 0.663
Li 0.114 0.733 0.113
Li 0.080 0.953 0.054
Li 0.806 0.083 0.339
Li 0.979 0.088 0.870
Li 0.394 0.010 0.186
Li 0.339 0.131 0.990
Li 0.723 0.075 0.074
Li 0.142 0.878 0.645
Si 0.159 0.571 0.574
Si 0.774 0.396 0.388
Si 0.780 0.971 0.535
Si 0.174 0.436 0.030
Si 0.804 0.550 0.946
Si 0.137 0.005 0.410
O 0.020 0.531 0.996
O 0.940 0.035 0.474
O 0.981 0.486 0.444
F 0.355 0.656 0.696
F 0.344 0.348 0.067
F 0.619 0.908 0.597
F 0.328 0.983 0.337
F 0.591 0.593 0.910
F 0.564 0.299 0.318
F 0.753 0.591 0.110
F 0.228 0.181 0.519
F 0.681 0.844 0.369
F 0.223 0.364 0.865
F 0.299 0.461 0.465
F 0.711 0.496 0.304
F 0.336 0.585 0.089
F 0.714 0.376 0.888
F 0.647 0.097 0.532
F 0.683 0.509 0.527
F 0.200 0.695 0.516
F 0.235 0.956 0.527
F 0.253 0.110 0.125
F 0.259 0.824 0.051
F 0.571 0.127 0.969
F 0.895 0.994 0.962
F 0.196 0.030 0.819
F 0.636 0.994 0.178
F 0.905 0.844 0.546
F 0.027 0.289 0.991
F 0.874 0.732 0.009
F 0.043 0.045 0.281
F 0.144 0.460 0.646
F 0.837 0.268 0.231
F 0.069 0.823 0.295
F 0.868 0.093 0.707
F 0.832 0.507 0.783
F 0.815 0.284 0.459
F 0.047 0.693 0.692
F 0.144 0.504 0.203
K has 7 or 8 F at 2.48–3.04 Å (uncounted ones from 3.09); Na has 5 to 7 O/F at 2.16–2.68 Å (uncounted ones from 2.64); Li has 3 or 4 O/F at 1.78–2.01 Å; Si has 6 O/F at 1.66–1.75 Å.
Volume 11.81 Å³/atom. Energy +3.2 meV/atom.
By those neighbours, the K polyhedra share corners with one another and form isolated groups; the Na polyhedra share corners and edges with one another and form sheets; the Li polyhedra share corners and edges with one another and form chains; the Si polyhedra share corners with one another and form isolated groups. All the bonds between cations and anions together form a three-dimensional network.

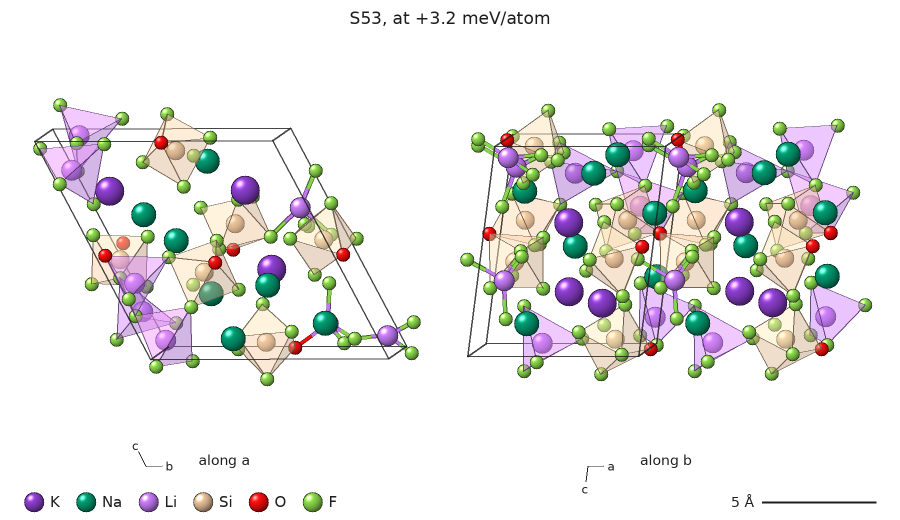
S53, at +3.2 meV/atom, seen along a (left) and along b (right), with its conventional cell outlined. Polyhedra are drawn round Li and Si where four to nine neighbours enclose it, and the bonds of K and Na are left out.

S93, with 63 atoms in the cell that was calculated:
P1; a 8.210, b 9.794, c 9.907, α 88.8, β 82.2, γ 80.5
K 0.144 0.431 0.684
K 0.608 0.496 0.756
K 0.320 0.892 0.708
Na 0.578 0.437 0.120
Na 0.217 0.449 0.266
Na 0.283 0.836 0.199
Na 0.584 0.935 0.355
Na 0.856 0.647 0.175
Na 0.945 0.145 0.824
Na 0.864 0.147 0.234
Li 0.937 0.403 0.031
Li 0.861 0.420 0.374
Li 0.289 0.293 0.953
Li 0.868 0.660 0.857
Li 0.425 0.138 0.210
Li 0.851 0.654 0.510
Li 0.500 0.269 0.448
Li 0.631 0.965 0.000
Si 0.218 0.623 0.983
Si 0.485 0.613 0.429
Si 0.907 0.969 0.550
Si 0.968 0.902 0.045
Si 0.592 0.138 0.718
Si 0.124 0.171 0.450
O 0.098 0.757 0.069
O 0.793 0.050 0.673
O 0.983 0.062 0.432
F 0.671 0.536 0.478
F 0.398 0.223 0.771
F 0.099 0.634 0.856
F 0.823 0.377 0.203
F 0.073 0.290 0.912
F 0.972 0.566 0.362
F 0.096 0.511 0.071
F 0.343 0.595 0.108
F 0.827 0.818 0.974
F 0.389 0.290 0.110
F 0.666 0.230 0.831
F 0.388 0.565 0.577
F 0.329 0.476 0.903
F 0.307 0.686 0.379
F 0.969 0.304 0.506
F 0.354 0.712 0.895
F 0.511 0.762 0.498
F 0.485 0.960 0.149
F 0.809 0.866 0.481
F 0.058 0.936 0.889
F 0.519 0.054 0.599
F 0.858 0.617 0.684
F 0.591 0.658 0.281
F 0.823 0.051 0.027
F 0.048 0.861 0.605
F 0.850 0.885 0.199
F 0.774 0.533 0.972
F 0.136 0.124 0.613
F 0.264 0.282 0.463
F 0.111 0.232 0.291
F 0.616 0.266 0.600
F 0.471 0.459 0.358
F 0.286 0.050 0.391
F 0.079 0.002 0.118
F 0.554 0.014 0.835
F 0.596 0.156 0.312
K has 7 or 8 F at 2.54–2.94 Å; Na has 5 to 8 O/F at 2.16–2.70 Å (uncounted ones from 2.74); Li has 3 or 4 F at 1.76–2.08 Å; Si has 4 or 6 O/F at 1.57–1.76 Å.
Volume 12.36 Å³/atom. Energy +4.3 meV/atom.
By those neighbours, the K polyhedra share corners and edges with one another and form chains; the Na polyhedra share corners, edges and faces with one another and form sheets; the Li polyhedra share corners and edges with one another and form sheets; the Si polyhedra share corners with one another and form isolated groups. All the bonds between cations and anions together form a three-dimensional network.

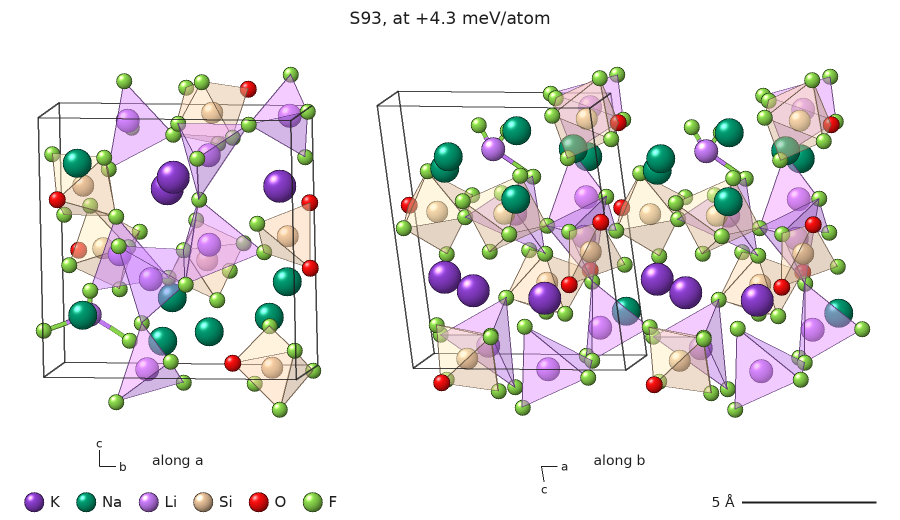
S93, at +4.3 meV/atom, seen along a (left) and along b (right), with its conventional cell outlined. Polyhedra are drawn round Li and Si where four to nine neighbours enclose it, and the bonds of K and Na are left out.

The lowest state's formation energy from the elements is -3.238 eV per atom. It lies at +64.2 meV/atom against the lowest mixture of the competing phases that were tried.
